# The melt: density, structure, diffusion, conductivity and viscosity: Mg3Ga2B4O12, polymorph F2

The nominal charges in Mg3Ga2B4O12 are Mg +2, Ga +3, B +3 and O -2.

Classical molecular dynamics of the melt in a learned interatomic potential, with diffusion from mean squared displacements and viscosity from the Green–Kubo relation. A melt has no memory of a polymorph, so this holds for the composition. The box holds 504 atoms for 82 ps, so the melt cannot part into two liquids or lose a gas as a real one might, and diffusion in so small a box is somewhat too slow. The nuclei are classical, and the potential has no explicit electrons.

A box of 504 atoms was melted at 2640 K and drawn out into a cube. Copies were run at 1.05, 1.2 and 1.35 times 1940 K, from which a slab of polymorph F2 showed signs of melting beside its melt in the runs on the crystal. The melting point may lie well below that. Each settled for 12 ps and was measured for 20 ps at zero pressure, and then ran for 50 ps at its mean volume with a weak thermostat. The time step was 2 fs.

A run is left out if it swelled to over 2.5 times the volume of the crystal at rest, as when something boils off, or if its volume drifted steadily by over 6% from the first three tenths of the measured stretch to the last three. So is any run hotter than one that swelled.

| T (K) | Volume over the crystal's | Drift (%) | Kept |
| --- | --- | --- | --- |
| 2040 | 1.42 ± 0.01 | 0.3 | yes |
| 2330 | 1.46 ± 0.02 | 2.2 | yes |
| 2620 | 1.50 ± 0.02 | 0.4 | yes |

## Density and heat capacity

The enthalpy is measured from the crystal at rest, whose volume is 8.73 Å³ per atom. Errors are from five blocks, and are doubled, since a melt's blocks are correlated. The density is 1.66054 × 21.314/V, where 21.314 is the mean atomic mass.

| T set (K) | T found (K) | Enthalpy (meV/atom) | V (Å³/atom) | Density (g/cm³) |
| --- | --- | --- | --- | --- |
| 2040 | 2004 | 710.9 ± 11.9 | 12.40 ± 0.08 | 2.854 ± 0.019 |
| 2330 | 2355 | 832.7 ± 4.4 | 12.76 ± 0.15 | 2.775 ± 0.032 |
| 2620 | 2639 | 939.4 ± 8.9 | 13.08 ± 0.16 | 2.705 ± 0.032 |

A melt that is still settling, or boiling, shows a drift. These are successive tenths of each measured stretch, as the enthalpy and V.

| Tenth | 2040 K | 2330 K | 2620 K |
| --- | --- | --- | --- |
| 1 | 722.1, 12.52 | 829.4, 12.74 | 950.1, 13.38 |
| 2 | 708.1, 12.32 | 822.5, 12.71 | 934.2, 13.08 |
| 3 | 695.2, 12.38 | 817.3, 12.48 | 928.6, 13.08 |
| 4 | 694.8, 12.28 | 847.8, 12.54 | 916.4, 12.69 |
| 5 | 728.3, 12.33 | 841.2, 12.75 | 928.3, 12.68 |
| 6 | 731.0, 12.37 | 837.7, 12.86 | 969.4, 13.13 |
| 7 | 717.9, 12.47 | 826.1, 12.71 | 949.0, 13.08 |
| 8 | 708.3, 12.64 | 842.3, 12.83 | 936.8, 13.35 |
| 9 | 700.7, 12.38 | 826.7, 13.04 | 948.3, 13.39 |
| 10 | 703.0, 12.31 | 835.3, 12.89 | 933.2, 12.97 |

A straight line's slope is Σ (T − T̄) y / Σ (T − T̄)², with the temperatures found, and its error is from the points' errors or their scatter, whichever is larger. With y = ln V the expansion is 17.08/202361 = 84 ± 21 × 10⁻⁶/K, and with y the enthalpy the heat capacity is 72714/202361 = 0.3593 meV/K per atom, or 4.17 ± 0.27 k.

## Structure

g(r) is the density of one element's atoms at a distance r from another's, over their mean density. It was gathered in steps of 0.05 Å, and is printed in steps of 0.1 Å from the first that isn't empty.

At 2040 K:

| r (Å) | B–B | B–O | B–Mg | B–Ga | O–O | O–Mg | O–Ga | Mg–Mg | Mg–Ga | Ga–Ga |
| --- | --- | --- | --- | --- | --- | --- | --- | --- | --- | --- |
| 1.15 | 0 | 0.18 | 0 | 0 | 0 | 0 | 0 | 0 | 0 | 0 |
| 1.25 | 0 | 3.98 | 0 | 0 | 0 | 0 | 0 | 0 | 0 | 0 |
| 1.35 | 0 | 11.42 | 0 | 0 | 0 | 0 | 0 | 0 | 0 | 0 |
| 1.45 | 0 | 7.82 | 0 | 0 | 0 | 0 | 0 | 0 | 0 | 0 |
| 1.55 | 0 | 2.50 | 0 | 0 | 0 | 0 | 0.06 | 0 | 0 | 0 |
| 1.65 | 0 | 0.63 | 0 | 0 | 0 | 0.13 | 1.14 | 0 | 0 | 0 |
| 1.75 | 0.01 | 0.17 | 0 | 0 | 0 | 0.96 | 4.56 | 0 | 0 | 0 |
| 1.85 | 0.03 | 0.08 | 0 | 0 | 0 | 2.65 | 6.02 | 0 | 0 | 0 |
| 1.95 | 0.06 | 0.05 | 0 | 0 | 0 | 3.73 | 4.04 | 0 | 0 | 0 |
| 2.05 | 0.13 | 0.04 | 0.03 | 0.01 | 0.04 | 3.36 | 2.12 | 0 | 0 | 0 |
| 2.15 | 0.24 | 0.04 | 0.09 | 0.05 | 0.34 | 2.55 | 1.03 | 0 | 0 | 0 |
| 2.25 | 0.61 | 0.06 | 0.36 | 0.18 | 1.05 | 1.77 | 0.58 | 0 | 0 | 0 |
| 2.35 | 1.09 | 0.08 | 0.74 | 0.41 | 1.90 | 1.21 | 0.39 | 0.01 | 0.01 | 0 |
| 2.45 | 1.56 | 0.12 | 1.20 | 0.76 | 1.98 | 0.86 | 0.30 | 0.04 | 0.05 | 0.07 |
| 2.55 | 1.68 | 0.19 | 1.51 | 1.16 | 1.44 | 0.67 | 0.26 | 0.13 | 0.16 | 0.22 |
| 2.65 | 1.41 | 0.25 | 1.95 | 1.71 | 1.15 | 0.54 | 0.28 | 0.30 | 0.41 | 0.55 |
| 2.75 | 0.89 | 0.38 | 2.19 | 2.28 | 1.13 | 0.53 | 0.30 | 0.49 | 0.72 | 0.94 |
| 2.85 | 0.48 | 0.51 | 2.52 | 2.41 | 1.24 | 0.49 | 0.37 | 0.75 | 1.13 | 1.44 |
| 2.95 | 0.35 | 0.65 | 2.53 | 2.39 | 1.33 | 0.51 | 0.45 | 1.04 | 1.43 | 1.72 |
| 3.05 | 0.37 | 0.76 | 2.48 | 1.89 | 1.35 | 0.52 | 0.51 | 1.21 | 1.80 | 2.25 |
| 3.15 | 0.39 | 0.90 | 2.11 | 1.42 | 1.27 | 0.59 | 0.58 | 1.38 | 1.90 | 2.36 |
| 3.25 | 0.47 | 0.97 | 1.74 | 0.93 | 1.19 | 0.63 | 0.67 | 1.55 | 2.01 | 2.43 |
| 3.35 | 0.55 | 1.07 | 1.28 | 0.64 | 1.09 | 0.72 | 0.77 | 1.61 | 2.01 | 2.02 |
| 3.45 | 0.63 | 1.20 | 1.00 | 0.51 | 0.98 | 0.80 | 0.87 | 1.50 | 1.86 | 1.83 |
| 3.55 | 0.69 | 1.32 | 0.82 | 0.52 | 0.90 | 0.89 | 0.91 | 1.50 | 1.69 | 1.24 |
| 3.65 | 0.72 | 1.38 | 0.70 | 0.52 | 0.85 | 0.98 | 1.02 | 1.36 | 1.47 | 1.01 |
| 3.75 | 0.90 | 1.40 | 0.68 | 0.57 | 0.81 | 1.07 | 1.13 | 1.26 | 1.22 | 0.69 |
| 3.85 | 0.94 | 1.36 | 0.65 | 0.63 | 0.80 | 1.14 | 1.19 | 1.06 | 0.98 | 0.61 |
| 3.95 | 1.01 | 1.31 | 0.63 | 0.66 | 0.78 | 1.24 | 1.29 | 0.97 | 0.86 | 0.53 |
| 4.05 | 1.06 | 1.30 | 0.66 | 0.77 | 0.81 | 1.26 | 1.36 | 0.86 | 0.75 | 0.53 |
| 4.15 | 1.09 | 1.23 | 0.67 | 0.81 | 0.84 | 1.29 | 1.35 | 0.85 | 0.72 | 0.57 |
| 4.25 | 1.19 | 1.17 | 0.69 | 0.80 | 0.88 | 1.26 | 1.28 | 0.74 | 0.68 | 0.63 |
| 4.35 | 1.19 | 1.10 | 0.75 | 0.89 | 0.90 | 1.20 | 1.22 | 0.78 | 0.70 | 0.72 |
| 4.45 | 1.29 | 1.03 | 0.82 | 0.93 | 0.94 | 1.15 | 1.18 | 0.70 | 0.71 | 0.65 |
| 4.55 | 1.32 | 0.97 | 0.86 | 0.99 | 0.99 | 1.10 | 1.12 | 0.68 | 0.70 | 0.72 |
| 4.65 | 1.31 | 0.93 | 0.91 | 1.07 | 1.04 | 1.05 | 1.07 | 0.76 | 0.75 | 0.78 |
| 4.75 | 1.32 | 0.88 | 0.96 | 1.11 | 1.06 | 1.02 | 1.04 | 0.78 | 0.79 | 0.81 |
| 4.85 | 1.30 | 0.87 | 1.03 | 1.17 | 1.09 | 1.00 | 0.99 | 0.82 | 0.85 | 0.89 |
| 4.95 | 1.25 | 0.87 | 1.09 | 1.18 | 1.10 | 0.99 | 0.95 | 0.88 | 0.90 | 0.88 |
| 5.05 | 1.23 | 0.87 | 1.09 | 1.21 | 1.12 | 0.95 | 0.91 | 0.90 | 0.95 | 0.96 |
| 5.15 | 1.18 | 0.87 | 1.10 | 1.25 | 1.12 | 0.92 | 0.89 | 1.02 | 1.02 | 1.06 |
| 5.25 | 1.09 | 0.90 | 1.13 | 1.20 | 1.10 | 0.89 | 0.87 | 1.06 | 1.06 | 1.06 |
| 5.35 | 1.03 | 0.91 | 1.13 | 1.19 | 1.08 | 0.89 | 0.83 | 1.03 | 1.11 | 1.04 |
| 5.45 | 0.98 | 0.94 | 1.12 | 1.14 | 1.07 | 0.89 | 0.86 | 1.12 | 1.14 | 1.16 |
| 5.55 | 0.93 | 0.98 | 1.11 | 1.11 | 1.05 | 0.87 | 0.85 | 1.17 | 1.14 | 1.17 |
| 5.65 | 0.90 | 0.99 | 1.08 | 1.08 | 1.03 | 0.90 | 0.90 | 1.14 | 1.22 | 1.08 |
| 5.75 | 0.86 | 1.01 | 1.03 | 1.04 | 1.00 | 0.91 | 0.93 | 1.18 | 1.17 | 1.11 |
| 5.85 | 0.88 | 1.03 | 1.03 | 0.99 | 0.99 | 0.93 | 0.95 | 1.15 | 1.16 | 1.12 |
| 5.95 | 0.84 | 1.05 | 1.00 | 0.96 | 0.97 | 0.95 | 0.97 | 1.08 | 1.12 | 1.03 |

At 2330 K:

| r (Å) | B–B | B–O | B–Mg | B–Ga | O–O | O–Mg | O–Ga | Mg–Mg | Mg–Ga | Ga–Ga |
| --- | --- | --- | --- | --- | --- | --- | --- | --- | --- | --- |
| 1.15 | 0 | 0.28 | 0 | 0 | 0 | 0 | 0 | 0 | 0 | 0 |
| 1.25 | 0 | 4.59 | 0 | 0 | 0 | 0 | 0 | 0 | 0 | 0 |
| 1.35 | 0 | 10.88 | 0 | 0 | 0 | 0 | 0 | 0 | 0 | 0 |
| 1.45 | 0 | 7.67 | 0 | 0 | 0 | 0 | 0 | 0 | 0 | 0 |
| 1.55 | 0 | 2.78 | 0 | 0 | 0 | 0 | 0.08 | 0 | 0 | 0 |
| 1.65 | 0 | 0.74 | 0 | 0 | 0 | 0.18 | 1.36 | 0 | 0 | 0 |
| 1.75 | 0.02 | 0.24 | 0 | 0 | 0 | 1.13 | 4.50 | 0 | 0 | 0 |
| 1.85 | 0.03 | 0.09 | 0 | 0 | 0 | 2.74 | 5.74 | 0 | 0 | 0 |
| 1.95 | 0.07 | 0.06 | 0 | 0 | 0 | 3.62 | 4.16 | 0 | 0 | 0 |
| 2.05 | 0.14 | 0.05 | 0.02 | 0.01 | 0.06 | 3.31 | 2.21 | 0 | 0 | 0 |
| 2.15 | 0.28 | 0.06 | 0.13 | 0.07 | 0.37 | 2.47 | 1.12 | 0 | 0 | 0 |
| 2.25 | 0.60 | 0.07 | 0.41 | 0.25 | 1.08 | 1.71 | 0.66 | 0 | 0 | 0.01 |
| 2.35 | 1.02 | 0.09 | 0.79 | 0.51 | 1.80 | 1.23 | 0.42 | 0.02 | 0.02 | 0.02 |
| 2.45 | 1.56 | 0.14 | 1.20 | 0.81 | 1.95 | 0.88 | 0.32 | 0.06 | 0.09 | 0.08 |
| 2.55 | 1.57 | 0.20 | 1.64 | 1.29 | 1.53 | 0.72 | 0.32 | 0.12 | 0.23 | 0.22 |
| 2.65 | 1.35 | 0.27 | 1.90 | 1.76 | 1.18 | 0.59 | 0.28 | 0.28 | 0.50 | 0.58 |
| 2.75 | 0.84 | 0.38 | 2.15 | 2.16 | 1.17 | 0.54 | 0.32 | 0.56 | 0.87 | 0.97 |
| 2.85 | 0.51 | 0.50 | 2.43 | 2.47 | 1.21 | 0.50 | 0.37 | 0.76 | 1.11 | 1.35 |
| 2.95 | 0.40 | 0.61 | 2.48 | 2.23 | 1.29 | 0.55 | 0.44 | 1.01 | 1.47 | 1.54 |
| 3.05 | 0.34 | 0.75 | 2.46 | 1.91 | 1.28 | 0.54 | 0.53 | 1.23 | 1.70 | 2.10 |
| 3.15 | 0.37 | 0.85 | 2.12 | 1.42 | 1.25 | 0.61 | 0.58 | 1.35 | 1.84 | 2.26 |
| 3.25 | 0.45 | 0.95 | 1.71 | 0.94 | 1.19 | 0.63 | 0.67 | 1.43 | 1.86 | 2.40 |
| 3.35 | 0.53 | 1.05 | 1.32 | 0.72 | 1.08 | 0.72 | 0.77 | 1.51 | 1.88 | 2.12 |
| 3.45 | 0.58 | 1.18 | 1.07 | 0.55 | 1.00 | 0.82 | 0.82 | 1.52 | 1.85 | 1.76 |
| 3.55 | 0.71 | 1.32 | 0.83 | 0.52 | 0.91 | 0.89 | 0.91 | 1.37 | 1.62 | 1.28 |
| 3.65 | 0.74 | 1.37 | 0.74 | 0.52 | 0.87 | 0.97 | 1.06 | 1.44 | 1.48 | 1.08 |
| 3.75 | 0.85 | 1.38 | 0.68 | 0.59 | 0.83 | 1.06 | 1.12 | 1.26 | 1.20 | 0.84 |
| 3.85 | 0.90 | 1.32 | 0.67 | 0.60 | 0.80 | 1.15 | 1.23 | 1.11 | 1.07 | 0.76 |
| 3.95 | 0.97 | 1.32 | 0.65 | 0.66 | 0.81 | 1.24 | 1.29 | 1.01 | 0.93 | 0.64 |
| 4.05 | 1.02 | 1.25 | 0.68 | 0.73 | 0.82 | 1.25 | 1.33 | 0.91 | 0.83 | 0.56 |
| 4.15 | 1.10 | 1.22 | 0.68 | 0.77 | 0.83 | 1.25 | 1.32 | 0.82 | 0.79 | 0.60 |
| 4.25 | 1.15 | 1.17 | 0.72 | 0.79 | 0.87 | 1.24 | 1.26 | 0.76 | 0.71 | 0.59 |
| 4.35 | 1.20 | 1.12 | 0.74 | 0.88 | 0.90 | 1.19 | 1.20 | 0.81 | 0.71 | 0.62 |
| 4.45 | 1.26 | 1.04 | 0.81 | 0.96 | 0.95 | 1.12 | 1.13 | 0.79 | 0.72 | 0.64 |
| 4.55 | 1.27 | 0.97 | 0.82 | 1.00 | 0.99 | 1.11 | 1.14 | 0.78 | 0.74 | 0.67 |
| 4.65 | 1.32 | 0.92 | 0.89 | 1.04 | 1.02 | 1.06 | 1.07 | 0.76 | 0.79 | 0.78 |
| 4.75 | 1.34 | 0.90 | 0.92 | 1.08 | 1.07 | 1.04 | 1.04 | 0.79 | 0.84 | 0.78 |
| 4.85 | 1.27 | 0.88 | 0.99 | 1.13 | 1.08 | 0.99 | 0.99 | 0.83 | 0.93 | 0.89 |
| 4.95 | 1.30 | 0.85 | 1.02 | 1.18 | 1.09 | 0.99 | 0.96 | 0.88 | 0.94 | 0.84 |
| 5.05 | 1.23 | 0.87 | 1.06 | 1.23 | 1.10 | 0.95 | 0.93 | 0.89 | 0.99 | 0.98 |
| 5.15 | 1.19 | 0.88 | 1.08 | 1.21 | 1.10 | 0.93 | 0.90 | 1.03 | 0.99 | 1.04 |
| 5.25 | 1.15 | 0.91 | 1.07 | 1.22 | 1.10 | 0.90 | 0.87 | 1.06 | 1.09 | 1.10 |
| 5.35 | 1.06 | 0.92 | 1.06 | 1.21 | 1.08 | 0.90 | 0.87 | 1.09 | 1.15 | 1.03 |
| 5.45 | 1.03 | 0.94 | 1.05 | 1.18 | 1.07 | 0.89 | 0.88 | 1.11 | 1.16 | 1.08 |
| 5.55 | 0.99 | 0.98 | 1.06 | 1.14 | 1.05 | 0.89 | 0.87 | 1.12 | 1.12 | 1.14 |
| 5.65 | 0.93 | 0.99 | 1.03 | 1.08 | 1.03 | 0.90 | 0.90 | 1.17 | 1.21 | 1.10 |
| 5.75 | 0.89 | 1.01 | 1.05 | 1.04 | 1.01 | 0.91 | 0.91 | 1.10 | 1.14 | 1.08 |
| 5.85 | 0.88 | 1.04 | 1.01 | 1.02 | 0.98 | 0.93 | 0.95 | 1.17 | 1.13 | 1.08 |
| 5.95 | 0.86 | 1.06 | 0.99 | 0.95 | 0.97 | 0.96 | 0.98 | 1.13 | 1.10 | 1.02 |

At 2620 K:

| r (Å) | B–B | B–O | B–Mg | B–Ga | O–O | O–Mg | O–Ga | Mg–Mg | Mg–Ga | Ga–Ga |
| --- | --- | --- | --- | --- | --- | --- | --- | --- | --- | --- |
| 1.15 | 0 | 0.47 | 0 | 0 | 0 | 0 | 0 | 0 | 0 | 0 |
| 1.25 | 0 | 5.14 | 0 | 0 | 0 | 0 | 0 | 0 | 0 | 0 |
| 1.35 | 0 | 10.54 | 0 | 0 | 0 | 0 | 0 | 0 | 0 | 0 |
| 1.45 | 0 | 7.25 | 0 | 0 | 0 | 0 | 0 | 0 | 0 | 0 |
| 1.55 | 0 | 2.76 | 0 | 0 | 0 | 0 | 0.13 | 0 | 0 | 0 |
| 1.65 | 0 | 0.92 | 0 | 0 | 0 | 0.26 | 1.58 | 0 | 0 | 0 |
| 1.75 | 0.01 | 0.32 | 0 | 0 | 0 | 1.25 | 4.55 | 0 | 0 | 0 |
| 1.85 | 0.04 | 0.13 | 0 | 0 | 0 | 2.69 | 5.51 | 0 | 0 | 0 |
| 1.95 | 0.10 | 0.07 | 0 | 0 | 0.01 | 3.40 | 4.06 | 0 | 0 | 0 |
| 2.05 | 0.18 | 0.07 | 0.03 | 0.03 | 0.08 | 3.17 | 2.21 | 0 | 0 | 0 |
| 2.15 | 0.32 | 0.07 | 0.20 | 0.09 | 0.38 | 2.43 | 1.22 | 0 | 0 | 0 |
| 2.25 | 0.56 | 0.09 | 0.46 | 0.36 | 1.04 | 1.75 | 0.73 | 0.01 | 0 | 0.01 |
| 2.35 | 0.92 | 0.11 | 0.83 | 0.57 | 1.71 | 1.27 | 0.47 | 0.03 | 0.03 | 0.02 |
| 2.45 | 1.27 | 0.16 | 1.21 | 0.95 | 1.90 | 0.96 | 0.36 | 0.07 | 0.10 | 0.10 |
| 2.55 | 1.38 | 0.21 | 1.63 | 1.35 | 1.60 | 0.74 | 0.34 | 0.13 | 0.25 | 0.36 |
| 2.65 | 1.24 | 0.30 | 1.95 | 1.65 | 1.24 | 0.61 | 0.31 | 0.30 | 0.48 | 0.67 |
| 2.75 | 0.87 | 0.39 | 2.18 | 2.07 | 1.18 | 0.57 | 0.34 | 0.57 | 0.75 | 0.98 |
| 2.85 | 0.57 | 0.49 | 2.32 | 2.27 | 1.19 | 0.56 | 0.37 | 0.69 | 1.11 | 1.28 |
| 2.95 | 0.45 | 0.60 | 2.42 | 2.23 | 1.25 | 0.55 | 0.45 | 1.13 | 1.39 | 1.64 |
| 3.05 | 0.39 | 0.75 | 2.30 | 1.86 | 1.27 | 0.55 | 0.51 | 1.22 | 1.52 | 1.94 |
| 3.15 | 0.44 | 0.85 | 2.08 | 1.46 | 1.24 | 0.62 | 0.61 | 1.33 | 1.74 | 2.28 |
| 3.25 | 0.48 | 0.95 | 1.79 | 1.01 | 1.16 | 0.66 | 0.67 | 1.38 | 1.85 | 2.30 |
| 3.35 | 0.59 | 1.05 | 1.34 | 0.73 | 1.09 | 0.71 | 0.75 | 1.41 | 1.84 | 2.14 |
| 3.45 | 0.65 | 1.19 | 1.08 | 0.58 | 1.02 | 0.78 | 0.84 | 1.49 | 1.71 | 1.84 |
| 3.55 | 0.72 | 1.24 | 0.88 | 0.59 | 0.95 | 0.91 | 0.94 | 1.40 | 1.55 | 1.51 |
| 3.65 | 0.76 | 1.32 | 0.77 | 0.61 | 0.90 | 0.95 | 1.03 | 1.35 | 1.38 | 1.00 |
| 3.75 | 0.85 | 1.36 | 0.73 | 0.58 | 0.84 | 1.06 | 1.08 | 1.21 | 1.22 | 0.97 |
| 3.85 | 0.88 | 1.36 | 0.71 | 0.63 | 0.82 | 1.14 | 1.22 | 1.13 | 1.01 | 0.74 |
| 3.95 | 0.97 | 1.29 | 0.68 | 0.63 | 0.81 | 1.19 | 1.29 | 1.00 | 0.96 | 0.76 |
| 4.05 | 1.06 | 1.26 | 0.70 | 0.72 | 0.83 | 1.24 | 1.32 | 0.95 | 0.85 | 0.68 |
| 4.15 | 1.16 | 1.22 | 0.70 | 0.74 | 0.84 | 1.22 | 1.29 | 0.91 | 0.75 | 0.65 |
| 4.25 | 1.17 | 1.17 | 0.73 | 0.77 | 0.87 | 1.21 | 1.23 | 0.81 | 0.73 | 0.61 |
| 4.35 | 1.20 | 1.11 | 0.76 | 0.87 | 0.91 | 1.19 | 1.19 | 0.78 | 0.74 | 0.73 |
| 4.45 | 1.27 | 1.06 | 0.80 | 0.93 | 0.94 | 1.13 | 1.14 | 0.77 | 0.73 | 0.72 |
| 4.55 | 1.30 | 1.01 | 0.83 | 0.95 | 0.98 | 1.08 | 1.10 | 0.77 | 0.75 | 0.84 |
| 4.65 | 1.28 | 0.95 | 0.89 | 0.99 | 1.01 | 1.06 | 1.09 | 0.77 | 0.78 | 0.82 |
| 4.75 | 1.31 | 0.91 | 0.93 | 1.06 | 1.04 | 1.03 | 1.04 | 0.82 | 0.84 | 0.89 |
| 4.85 | 1.27 | 0.91 | 0.97 | 1.10 | 1.06 | 1.01 | 0.99 | 0.87 | 0.87 | 0.98 |
| 4.95 | 1.25 | 0.88 | 1.02 | 1.13 | 1.08 | 0.98 | 0.97 | 0.89 | 0.87 | 0.89 |
| 5.05 | 1.21 | 0.89 | 1.03 | 1.13 | 1.10 | 0.95 | 0.94 | 0.99 | 0.99 | 0.96 |
| 5.15 | 1.21 | 0.89 | 1.06 | 1.15 | 1.09 | 0.94 | 0.91 | 0.99 | 1.02 | 1.12 |
| 5.25 | 1.10 | 0.88 | 1.10 | 1.18 | 1.09 | 0.93 | 0.88 | 1.05 | 1.05 | 1.11 |
| 5.35 | 1.09 | 0.91 | 1.09 | 1.12 | 1.09 | 0.90 | 0.89 | 1.02 | 1.10 | 1.14 |
| 5.45 | 0.99 | 0.94 | 1.09 | 1.10 | 1.07 | 0.91 | 0.88 | 1.09 | 1.14 | 1.12 |
| 5.55 | 0.95 | 0.96 | 1.09 | 1.09 | 1.04 | 0.90 | 0.89 | 1.08 | 1.15 | 1.19 |
| 5.65 | 0.94 | 0.99 | 1.07 | 1.07 | 1.03 | 0.91 | 0.92 | 1.14 | 1.12 | 1.22 |
| 5.75 | 0.90 | 1.01 | 1.03 | 1.03 | 1.01 | 0.92 | 0.93 | 1.10 | 1.13 | 1.14 |
| 5.85 | 0.89 | 1.02 | 1.04 | 1.02 | 0.99 | 0.94 | 0.95 | 1.09 | 1.09 | 1.14 |
| 5.95 | 0.91 | 1.03 | 1.02 | 0.97 | 0.98 | 0.96 | 0.98 | 1.11 | 1.10 | 1.02 |

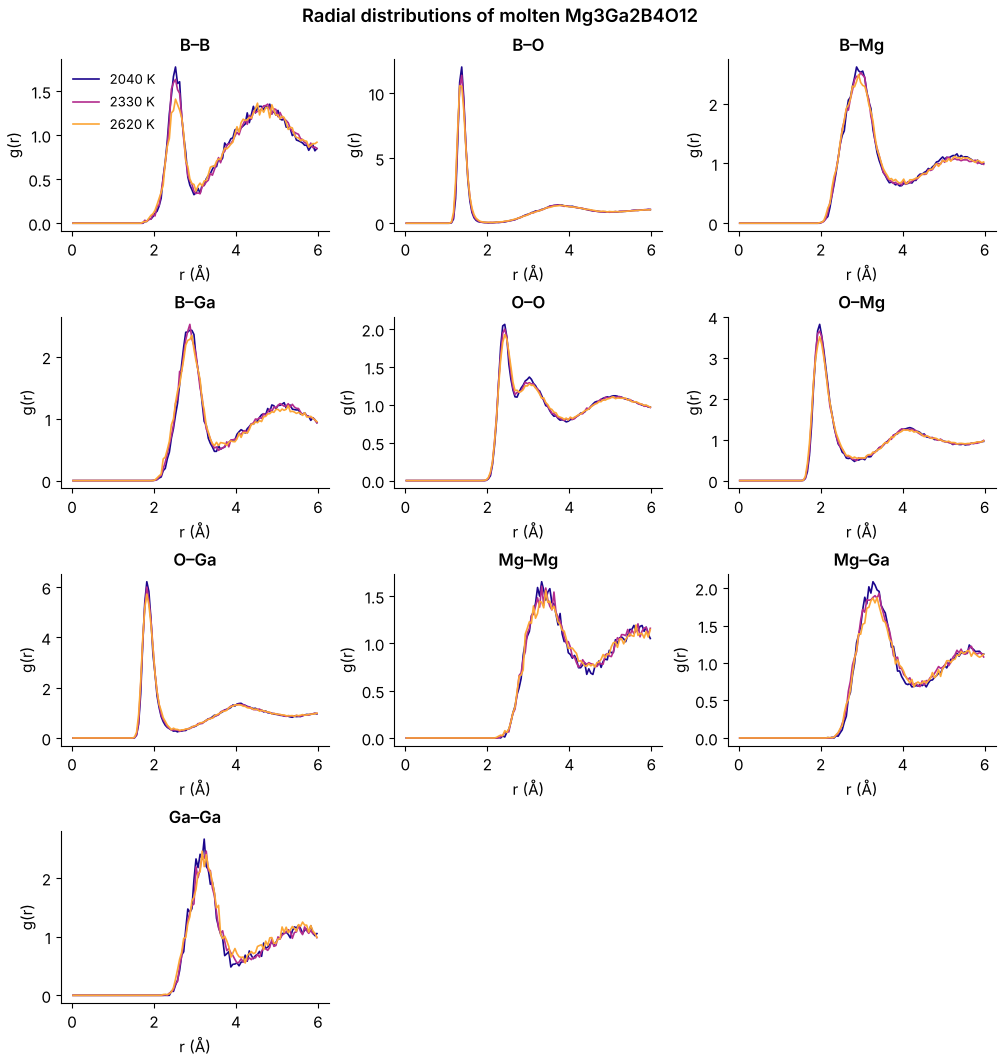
The radial distribution of each pair of elements in molten Mg3Ga2B4O12, at 2040, 2330 and 2620 K.

The number of neighbours is the integral of 4πr²ρ g(r) out to the minimum after the first peak, on the finer steps. A peak under 0.8 doesn't count, and a pair is left out unless g(r), smoothed, then falls to under 1 and under 0.6 of the peak within the range gathered.

| T (K) | Pair | Peak (Å) | Height | Minimum (Å) | Of the second round the first | Of the first round the second |
| --- | --- | --- | --- | --- | --- | --- |
| 2040 | B–B | 2.53 | 1.8 | 3.05 | 1.09 | 1.09 |
| 2330 | B–B | 2.53 | 1.6 | 3.10 | 1.07 | 1.07 |
| 2620 | B–B | 2.53 | 1.4 | 3.05 | 0.96 | 0.96 |
| 2040 | B–O | 1.38 | 12.0 | 2.10 | 3.04 | 1.01 |
| 2330 | B–O | 1.38 | 11.4 | 2.05 | 3.01 | 1.00 |
| 2620 | B–O | 1.33 | 10.6 | 2.10 | 2.97 | 0.99 |
| 2040 | B–Mg | 2.88 | 2.6 | 3.95 | 3.31 | 4.42 |
| 2330 | B–Mg | 2.98 | 2.5 | 3.90 | 3.17 | 4.23 |
| 2620 | B–Mg | 2.93 | 2.5 | 4.10 | 3.42 | 4.55 |
| 2040 | B–Ga | 2.88 | 2.4 | 3.55 | 1.38 | 2.76 |
| 2330 | B–Ga | 2.88 | 2.5 | 3.60 | 1.40 | 2.79 |
| 2620 | B–Ga | 2.93 | 2.3 | 3.55 | 1.34 | 2.68 |
| 2040 | O–O | 2.43 | 2.1 | 3.95 | 11.04 | 11.04 |
| 2330 | O–O | 2.43 | 2.0 | 3.90 | 10.40 | 10.40 |
| 2620 | O–O | 2.43 | 1.9 | 4.00 | 10.87 | 10.87 |
| 2040 | O–Mg | 1.98 | 3.8 | 2.85 | 1.26 | 5.06 |
| 2330 | O–Mg | 1.98 | 3.6 | 2.90 | 1.27 | 5.07 |
| 2620 | O–Mg | 1.98 | 3.5 | 3.00 | 1.31 | 5.25 |
| 2040 | O–Ga | 1.83 | 6.2 | 2.60 | 0.73 | 4.37 |
| 2330 | O–Ga | 1.83 | 6.0 | 2.65 | 0.73 | 4.40 |
| 2620 | O–Ga | 1.83 | 5.7 | 2.65 | 0.73 | 4.36 |
| 2040 | Mg–Mg | 3.33 | 1.7 | 4.55 | 3.81 | 3.81 |
| 2330 | Mg–Mg | 3.33 | 1.6 | 4.65 | 3.97 | 3.97 |
| 2620 | Mg–Mg | 3.43 | 1.6 | 4.55 | 3.63 | 3.63 |
| 2040 | Mg–Ga | 3.28 | 2.1 | 4.30 | 2.47 | 3.71 |
| 2330 | Mg–Ga | 3.43 | 1.9 | 4.40 | 2.55 | 3.82 |
| 2620 | Mg–Ga | 3.38 | 1.9 | 4.30 | 2.28 | 3.43 |
| 2040 | Ga–Ga | 3.23 | 2.7 | 4.00 | 2.03 | 2.03 |
| 2330 | Ga–Ga | 3.28 | 2.5 | 4.10 | 2.09 | 2.09 |
| 2620 | Ga–Ga | 3.18 | 2.5 | 4.25 | 2.26 | 2.26 |

## Diffusion

The mean squared displacement of B, in Å²:

| Time (ps) | 2040 K | 2330 K | 2620 K |
| --- | --- | --- | --- |
| 0.1 | 0.34 | 0.41 | 0.50 |
| 0.2 | 0.54 | 0.70 | 0.90 |
| 0.3 | 0.66 | 0.90 | 1.20 |
| 0.4 | 0.76 | 1.06 | 1.46 |
| 0.7 | 0.99 | 1.47 | 2.16 |
| 1.2 | 1.39 | 2.13 | 3.26 |
| 1.9 | 1.91 | 2.98 | 4.74 |
| 3.1 | 2.76 | 4.39 | 7.25 |
| 5.0 | 4.02 | 6.74 | 11.14 |
| 7.5 | 5.73 | 9.92 | 16.27 |
| 10.0 | 7.46 | 13.36 | 21.68 |
| 12.5 | 9.35 | 16.85 | 27.24 |
| 15.0 | 11.12 | 20.11 | 32.76 |
| 17.5 | 12.75 | 23.57 | 38.34 |
| 20.0 | 14.86 | 27.07 | 44.11 |

The mean squared displacement of O, in Å²:

| Time (ps) | 2040 K | 2330 K | 2620 K |
| --- | --- | --- | --- |
| 0.1 | 0.54 | 0.65 | 0.77 |
| 0.2 | 0.81 | 1.03 | 1.29 |
| 0.3 | 0.99 | 1.30 | 1.69 |
| 0.4 | 1.13 | 1.53 | 2.04 |
| 0.7 | 1.48 | 2.09 | 2.96 |
| 1.2 | 2.03 | 2.97 | 4.34 |
| 1.9 | 2.75 | 4.07 | 6.14 |
| 3.1 | 3.90 | 5.82 | 9.10 |
| 5.0 | 5.58 | 8.57 | 13.56 |
| 7.5 | 7.75 | 12.06 | 19.36 |
| 10.0 | 9.88 | 15.62 | 25.25 |
| 12.5 | 12.13 | 19.10 | 31.51 |
| 15.0 | 14.31 | 22.48 | 37.67 |
| 17.5 | 16.51 | 26.02 | 43.85 |
| 20.0 | 19.20 | 29.79 | 49.95 |

The mean squared displacement of Mg, in Å²:

| Time (ps) | 2040 K | 2330 K | 2620 K |
| --- | --- | --- | --- |
| 0.1 | 0.55 | 0.67 | 0.80 |
| 0.2 | 0.88 | 1.13 | 1.41 |
| 0.3 | 1.10 | 1.48 | 1.93 |
| 0.4 | 1.30 | 1.79 | 2.39 |
| 0.7 | 1.79 | 2.63 | 3.70 |
| 1.2 | 2.58 | 3.94 | 5.72 |
| 1.9 | 3.62 | 5.74 | 8.53 |
| 3.1 | 5.38 | 8.81 | 13.60 |
| 5.0 | 8.14 | 13.75 | 21.26 |
| 7.5 | 11.80 | 20.55 | 31.58 |
| 10.0 | 16.04 | 27.58 | 42.11 |
| 12.5 | 19.70 | 34.34 | 52.99 |
| 15.0 | 23.87 | 41.74 | 63.24 |
| 17.5 | 27.67 | 48.24 | 74.17 |
| 20.0 | 32.19 | 56.78 | 84.68 |

The mean squared displacement of Ga, in Å²:

| Time (ps) | 2040 K | 2330 K | 2620 K |
| --- | --- | --- | --- |
| 0.1 | 0.30 | 0.36 | 0.41 |
| 0.2 | 0.53 | 0.66 | 0.80 |
| 0.3 | 0.66 | 0.87 | 1.10 |
| 0.4 | 0.76 | 1.03 | 1.35 |
| 0.7 | 1.01 | 1.44 | 2.01 |
| 1.2 | 1.43 | 2.07 | 3.06 |
| 1.9 | 1.99 | 2.91 | 4.48 |
| 3.1 | 2.91 | 4.22 | 6.93 |
| 5.0 | 4.38 | 6.26 | 10.85 |
| 7.5 | 6.41 | 8.84 | 16.02 |
| 10.0 | 8.42 | 11.36 | 20.83 |
| 12.5 | 10.51 | 14.14 | 25.39 |
| 15.0 | 12.48 | 17.16 | 30.95 |
| 17.5 | 14.78 | 19.83 | 36.08 |
| 20.0 | 17.64 | 23.26 | 41.22 |

D is a sixth of the slope between a tenth and four tenths of the run, with an error from resampling the atoms. The table has it in 10⁻⁵ cm²/s, which is a tenth of an Å²/ps.

| Element | 2040 K | 2330 K | 2620 K |
| --- | --- | --- | --- |
| B | 1.20 ± 0.07 | 2.26 ± 0.17 | 3.67 ± 0.26 |
| O | 1.50 ± 0.06 | 2.34 ± 0.09 | 4.06 ± 0.15 |
| Mg | 2.66 ± 0.17 | 4.73 ± 0.33 | 7.06 ± 0.55 |
| Ga | 1.44 ± 0.11 | 1.88 ± 0.17 | 3.36 ± 0.28 |

## Ionic conductivity

If the ions moved independently with their nominal charges, σ would be Σ N q² D / (V kT), which is 16.02 S/cm when q is in e, D in Å²/ps, V in Å³ and kT in eV. At 2040 K that is 16.02 × (96 × 3² × 0.1196 + 288 × 2² × 0.1496 + 72 × 2² × 0.2659 + 48 × 3² × 0.1443)/(6249 × 0.1758) = 6.05 S/cm. Ions that are bound in a complex move together and carry less. So the second value uses the growth of the squared total dipole, Σ q r, between 1 and 3 ps, in the place of 6 t Σ N q² D. Its error is from five blocks.

| T (K) | Independent (S/cm) | Dipole's growth over 6 t V (e²/Å ps) | Together (S/cm) |
| --- | --- | --- | --- |
| 2040 | 6.05 ± 0.17 | 1.81e-2 ± 1.62e-3 | 1.65 ± 0.15 |
| 2330 | 8.47 ± 0.27 | 4.02e-2 ± 6.07e-3 | 3.21 ± 0.48 |
| 2620 | 12.20 ± 0.37 | 7.13e-2 ± 8.49e-3 | 5.06 ± 0.60 |

## Viscosity

The viscosity is V/kT times the integral of a shear stress's correlation with itself. Five independent shear stresses were followed, each in two halves of the run, and the error is the standard error of those ten. The table has the integral in mPa s against its upper limit.

| Limit (ps) | 2040 K | 2330 K | 2620 K |
| --- | --- | --- | --- |
| 0.2 | 4.18 ± 0.36 | 3.08 ± 0.16 | 2.62 ± 0.16 |
| 0.4 | 6.28 ± 0.64 | 4.10 ± 0.25 | 3.18 ± 0.26 |
| 0.6 | 7.84 ± 0.91 | 4.74 ± 0.40 | 3.35 ± 0.34 |
| 0.8 | 8.98 ± 1.15 | 5.34 ± 0.57 | 3.43 ± 0.40 |
| 1.0 | 9.76 ± 1.32 | 5.78 ± 0.69 | 3.47 ± 0.42 |
| 1.2 | 10.69 ± 1.57 | 6.16 ± 0.79 | 3.44 ± 0.45 |
| 1.4 | 11.39 ± 1.76 | 6.48 ± 0.98 | 3.45 ± 0.49 |
| 1.6 | 11.95 ± 1.89 | 6.65 ± 1.11 | 3.46 ± 0.53 |
| 1.8 | 12.36 ± 2.02 | 6.77 ± 1.23 | 3.31 ± 0.57 |
| 2.0 | 12.60 ± 2.12 | 7.07 ± 1.30 | 3.25 ± 0.66 |
| 2.2 | 12.83 ± 2.25 | 7.39 ± 1.42 | 3.36 ± 0.78 |
| 2.4 | 12.96 ± 2.41 | 7.91 ± 1.54 | 3.54 ± 0.82 |
| 2.6 | 13.06 ± 2.55 | 8.26 ± 1.61 | 3.45 ± 0.83 |
| 2.8 | 13.32 ± 2.64 | 8.49 ± 1.66 | 3.34 ± 0.86 |
| 3.0 | 13.50 ± 2.71 | 8.76 ± 1.73 | 3.18 ± 0.93 |
| 3.2 | 13.52 ± 2.73 | 8.83 ± 1.81 | 3.14 ± 0.90 |
| 3.4 | 13.40 ± 2.82 | 8.92 ± 1.90 | 3.17 ± 0.91 |
| 3.6 | 12.98 ± 2.91 | 9.11 ± 2.01 | 3.06 ± 0.95 |
| 3.8 | 12.37 ± 2.93 | 9.29 ± 2.16 | 3.04 ± 0.97 |
| 4.0 | 11.86 ± 2.95 | 9.50 ± 2.23 | 3.23 ± 0.93 |

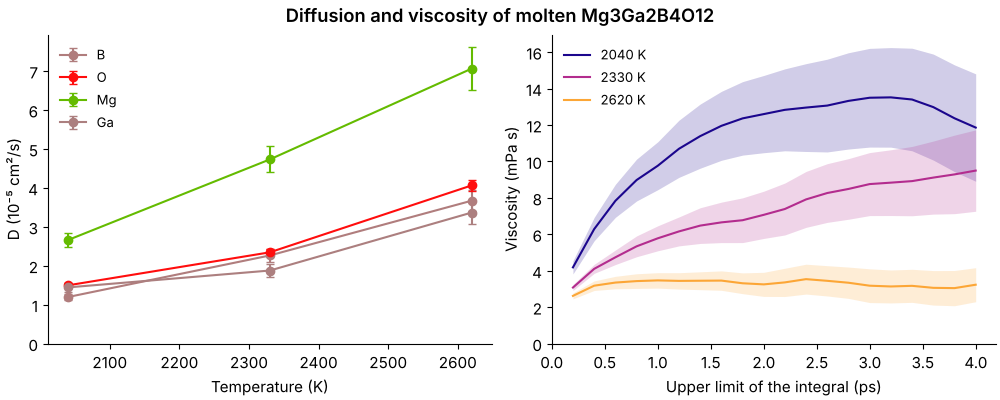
Each element's diffusion coefficient in molten Mg3Ga2B4O12 against temperature (left), and the Green–Kubo integral of its shear stress with its standard error (right). Its noise grows with the limit, so a viscosity is read from the first stretch that rises by under 15%, if there is one, and leaves out any later drift.

Noise grows with the limit, so the value taken is the mean over the first stretch, from 0.6, 1, 1.4 or 2 ps to twice that, in which the integral rises by under 15%. Half that stretch's change is added to its error in quadrature. Failing such a stretch the last is used, and gives only a lower limit if the rise is larger than the error. At 2040 K it is 12.94 ± 2.66 mPa s, from 2 to 4 ps. At 2330 K it is over 8.50 ± 2.14 mPa s, from 2 to 4 ps. At 2620 K it is 3.42 ± 0.41 mPa s, from 0.6 to 1.2 ps.
